# Inelastic neutron scattering: Zn4HI7, polymorph S24

The nominal charges in Zn4HI7 are Zn +2, H -1 and I -1.

The phonons here are calculated in the learned interatomic potential that was used for the structure search.

A neutron that creates a phonon loses that phonon's energy, so the scattering at each momentum transfer Q maps the spectrum. For one mode of angular frequency ω and eigenvector e, the strength is |Σ b·exp(−Q·U·Q/2)·(Q·e)/√m|²·(n + 1)·ħ/(2ω). Σ runs over the primitive cell's N atoms, b is the natural element's coherent scattering length in pymatgen's table, U the atom's mean square displacement, m its mass and n the mode's occupation. The dynamical matrix is taken at Q with the atoms' positions in its phases, so e already holds the phase factor through which the atoms interfere. S(Q, E) is the sum of the strengths in an energy bin, averaged over the directions of Q, and divided by N and by the bin's width. Modes under 0.1 THz are left out.

## Polymorph S24

The phonons are the learned potential's, from a supercell of 192 atoms. In each of 40 shells of Q, 0.25 1/Å thick, 100 vectors were drawn at random. The table gives S(Q, E) in thousandths of fm² per meV and atom, averaged over ranges of Q in 1/Å. Empty rows are skipped. Below the optical modes the scattering comes from few of the vectors, and is the least sure. Warming fills the low modes, but its thermal factor also weakens every one-phonon line, so the warm spectrum can lie under the cold one at high energies.

| Energy (meV) | 20 K, Q 0 to 2 | 20 K, Q 2 to 4 | 20 K, Q 4 to 6 | 20 K, Q 6 to 8 | 20 K, Q 8 to 10 | 300 K, Q 2 to 10 |
| --- | --- | --- | --- | --- | --- | --- |
| 0.0 to 2.6 | 8.1 | 76.6 | 162.1 | 256.5 | 372.0 | 556.6 |
| 2.6 to 5.2 | 11.2 | 95.5 | 228.1 | 415.6 | 581.8 | 505.2 |
| 5.2 to 7.8 | 5.5 | 72.9 | 174.9 | 311.7 | 438.4 | 283.4 |
| 7.8 to 10.4 | 1.7 | 28.4 | 69.5 | 118.7 | 172.6 | 94.7 |
| 10.4 to 13.0 | 1.0 | 7.8 | 16.4 | 27.1 | 38.3 | 17.6 |
| 13.0 to 15.6 | 0.1 | 1.2 | 3.3 | 5.5 | 9.2 | 2.9 |
| 15.6 to 18.1 | 1.2 | 9.2 | 21.4 | 37.5 | 56.5 | 17.2 |
| 18.1 to 20.7 | 1.9 | 7.7 | 20.1 | 36.7 | 56.6 | 15.6 |
| 20.7 to 23.3 | 4.6 | 20.2 | 51.6 | 92.3 | 129.7 | 37.1 |
| 23.3 to 25.9 | 2.6 | 12.5 | 32.1 | 60.0 | 92.1 | 23.4 |
| 57.0 to 59.6 | 6.4 | 33.5 | 59.9 | 58.7 | 39.1 | 16.3 |
| 101.1 to 103.7 | 3.9 | 22.5 | 40.3 | 40.6 | 32.2 | 10.8 |
| 217.7 to 220.3 | 1.7 | 10.4 | 20.8 | 27.2 | 25.4 | 6.1 |

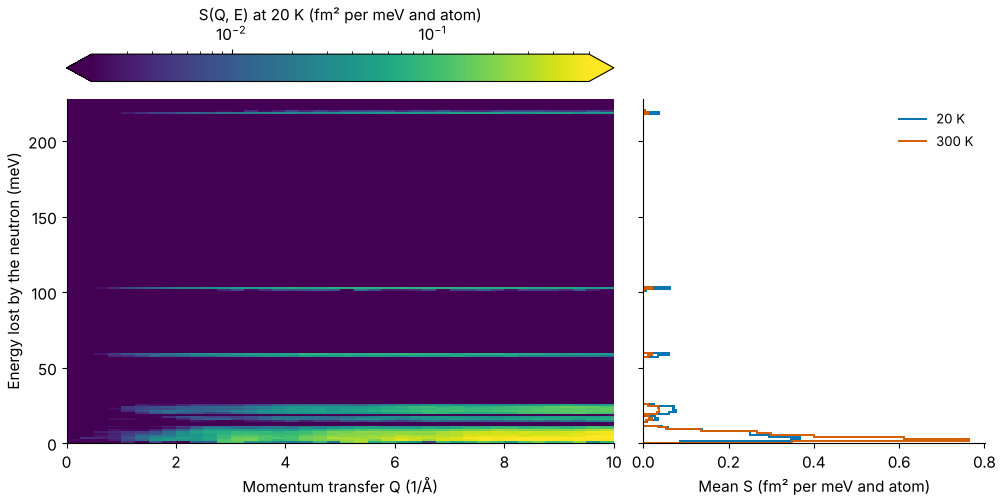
The coherent one-phonon scattering by a powder of S24 at 20 K (left, on a logarithmic scale), and its mean over Q from 2 to 10 1/Å at two temperatures (right). The speckle comes from sampling 100 vectors in each shell of Q.

These are the peaks of the mean spectrum at 20 K. A peak is a bin, 1.30 meV wide, that stands over three combined standard errors above the dip between it and any higher one. The search starts after the first bin that lies wholly above 0.1 THz, and at most the ten highest are listed. The spectrum is highest at 3.2 meV, with S = 0.3667 ±0.0058, but that bin doesn't pass this test, so the table omits it.

| Energy (meV) | THz | S (fm² per meV and atom) | Standard error of S over ten batches of directions |
| --- | --- | --- | --- |
| 16.2 | 3.92 | 0.0341 | ±0.0006 |
| 21.4 | 5.17 | 0.0769 | ±0.0009 |
| 59.0 | 14.26 | 0.0615 | ±0.0011 |
| 103.0 | 24.91 | 0.0618 | ±0.0011 |
| 218.3 | 52.80 | 0.0367 | ±0.0010 |

## Limits

As a test, six supercells were drawn from the harmonic phonons' own distribution of displacements, with zero-point motion. This is the rms force that the harmonic constants miss in them, as a share of the whole, at the first of 100, 300 and 600 K where it passes 40%. A large share need not shift an element's mean frequency much.

| T (K) | All atoms of S24 | H | Zn | I |
| --- | --- | --- | --- | --- |
| 600 | 44% | 49% | 46% | 40% |

The bars cover the sampling alone. Incoherent scattering, absorption, scattering by several phonons and the modes' widths are left out, as is which Q and E an instrument can reach. In S24 44% of the rms force at 600 K isn't harmonic, so its values at that temperature and above are rough. No separate long-range electric term is added to the phonons, so the splitting of longitudinal from transverse optical modes is missing at Γ and rough near it. Ordinary hydrogen scatters mostly incoherently, so a measured spectrum would follow its own motion instead.
